# Phonon polaritons: Cs6KTlZn6Au4Cl24, polymorph F1

The nominal charges in Cs6KTlZn6Au4Cl24 are Cs +1, K +1, Tl +1, Zn +2, Au +1 and Cl -1.

The state of this polymorph that was run is F1-1.

The modes are from r²SCAN+rVV10, and the response to a field from r²SCAN, in our DFT code.

Light and a polar vibration of the same frequency mix into a phonon polariton. Its wave vector is k = 2πν√ε(ν), where ε(ν) is ε∞ plus each mode's S/(ν₀² − ν²). The strengths S follow from the Born charges and the modes, and are printed in the log of the infrared spectrum.

With ε∞ of 2.948, 2.870 and 2.902 along x, y and z, and without damping, these give the following. A dash marks a negative permittivity, at which no wave travels. Only the diagonal is used, which is approximate in a crystal of this low symmetry.

| cm⁻¹ | ε xx | ε yy | ε zz | k/2π along x, y, z's fields (cm⁻¹) |
| --- | --- | --- | --- | --- |
| 5.4 | 6.20 | 6.03 | 6.43 | 13 13 14 |
| 10.4 | 6.53 | 6.21 | 6.67 | 27 26 27 |
| 15.4 | 10.23 | 6.73 | 8.43 | 49 40 45 |
| 20.4 | 9.39 | 17.60 | 10.33 | 63 86 66 |
| 25.4 | 5.44 | 6.13 | 7.88 | 59 63 71 |
| 30.4 | 9.84 | 6.00 | 5.39 | 95 74 71 |
| 35.4 | 4.60 | 4.60 | 4.73 | 76 76 77 |
| 40.4 | 5.10 | 5.32 | 5.38 | 91 93 94 |
| 45.4 | 3.53 | -6.63 | 4.78 | 85 – 99 |
| 50.4 | 5.84 | 5.39 | 5.64 | 122 117 120 |
| 55.4 | 1.34 | 5.57 | 6.98 | 64 131 146 |
| 60.4 | 4.28 | -3.90 | 4.17 | 125 – 123 |
| 65.4 | 4.36 | 5.98 | 5.26 | 137 160 150 |
| 70.4 | 5.34 | 5.13 | 12.78 | 163 159 252 |
| 75.4 | 7.51 | 3.29 | 1.31 | 207 137 86 |
| 80.4 | -1.03 | -7.39 | 7.94 | – – 227 |
| 85.4 | 1.62 | 0.13 | 0.56 | 109 31 64 |
| 90.4 | 2.83 | 4.31 | 2.60 | 152 188 146 |
| 95.4 | 3.85 | 5.67 | 7.32 | 187 227 258 |
| 100.4 | 6.95 | 6.56 | 3.51 | 265 257 188 |
| 105.4 | 6.93 | 7.62 | 8.04 | 278 291 299 |
| 110.4 | 4.92 | 4.84 | -5.61 | 245 243 – |
| 115.4 | -3.93 | 0.86 | -22.38 | – 107 – |
| 120.4 | 4.50 | 7.69 | 3.78 | 255 334 234 |
| 125.4 | 5.88 | 49.40 | 8.46 | 304 881 365 |
| 130.4 | 5.05 | 2.03 | 2.62 | 293 186 211 |
| 135.4 | 3.52 | 6.04 | -0.68 | 254 333 – |
| 140.4 | 4.46 | 15.24 | 10.19 | 296 548 448 |
| 145.4 | 5.95 | -0.89 | -0.08 | 355 – – |
| 150.4 | -0.82 | 2.33 | -1.57 | – 230 – |
| 155.4 | 2.72 | -2.79 | 0.83 | 256 – 142 |
| 160.4 | 6.56 | 1.44 | 2.54 | 411 192 256 |
| 165.4 | -0.87 | 0.96 | 1.09 | – 162 173 |
| 170.4 | 1.42 | 1.65 | 1.95 | 203 219 238 |
| 175.4 | 2.03 | 2.02 | 2.29 | 250 249 266 |
| 180.4 | 2.37 | 2.31 | 2.53 | 278 274 287 |
| 185.4 | 2.61 | 2.59 | 2.74 | 299 298 307 |
| 190.4 | 2.80 | 2.90 | 2.93 | 318 324 326 |
| 195.4 | 2.96 | 3.39 | 3.13 | 336 360 346 |
| 200.4 | 3.12 | 5.12 | 3.36 | 354 454 367 |
| 205.4 | 3.29 | -0.14 | 3.65 | 373 – 392 |
| 210.4 | 3.48 | 2.03 | 4.08 | 392 300 425 |
| 215.4 | 3.73 | 2.59 | 4.95 | 416 346 479 |
| 220.4 | 4.34 | 3.08 | 8.48 | 459 387 642 |
| 225.4 | 3.41 | 2.90 | -1.33 | 416 384 – |
| 230.4 | 4.00 | 3.58 | 0.53 | 461 436 167 |
| 235.4 | 5.76 | 6.37 | 2.82 | 565 594 395 |
| 240.4 | 6.34 | -5.06 | 0.35 | 605 – 141 |
| 245.4 | 0.48 | 2.01 | 1.01 | 171 348 247 |
| 250.4 | 5.81 | 3.41 | 3.31 | 604 462 455 |
| 255.4 | 8.88 | 1.95 | 3.76 | 761 357 495 |
| 260.4 | -0.82 | 2.81 | 1.64 | – 437 334 |
| 265.4 | 1.50 | 3.33 | 1.90 | 325 484 366 |
| 270.4 | 4.90 | 8.71 | 3.17 | 598 798 481 |
| 275.4 | 2.55 | 16.74 | 0.59 | 439 1127 211 |
| 280.4 | 1.31 | -0.42 | 2.39 | 321 – 433 |
| 285.4 | 2.24 | 1.35 | 2.79 | 427 331 477 |
| 290.4 | 2.66 | 2.06 | 3.08 | 474 417 510 |
| 295.4 | 3.10 | 2.89 | 3.40 | 520 502 545 |
| 300.4 | 3.95 | 2.48 | 3.77 | 597 473 584 |
| 305.4 | 0.77 | 1.15 | 4.47 | 268 328 646 |
| 310.4 | 5.02 | 2.76 | 6.80 | 695 515 809 |
| 315.4 | 2.87 | 3.18 | 4.90 | 534 563 698 |
| 320.4 | -4.07 | -2.87 | -7.11 | – – – |
| 325.4 | 15.10 | 1.46 | 0.13 | 1264 393 119 |
| 330.4 | 0.24 | 1.65 | 0.35 | 161 424 197 |
| 335.4 | 2.85 | 2.67 | 2.58 | 566 548 539 |
| 340.4 | 4.15 | 1.87 | -0.33 | 693 465 – |
| 345.4 | 1.47 | 1.63 | 1.19 | 418 441 376 |
| 350.4 | 4.54 | 3.92 | 2.15 | 746 694 513 |
| 355.4 | 1.38 | 1.62 | 1.60 | 417 452 449 |
| 360.4 | 1.75 | 1.90 | 1.79 | 477 496 483 |
| 365.4 | 1.92 | 2.02 | 1.91 | 507 520 506 |
| 370.4 | 2.04 | 2.11 | 2.01 | 528 538 525 |
| 375.4 | 2.12 | 2.17 | 2.08 | 547 553 541 |
| 380.4 | 2.19 | 2.22 | 2.14 | 562 567 556 |
| 385.4 | 2.24 | 2.26 | 2.19 | 577 580 570 |
| 390.4 | 2.29 | 2.30 | 2.23 | 590 592 583 |
| 395.4 | 2.33 | 2.33 | 2.27 | 603 604 596 |
| 400.4 | 2.36 | 2.36 | 2.31 | 615 615 608 |
| 405.4 | 2.39 | 2.38 | 2.34 | 627 626 620 |
| 410.4 | 2.42 | 2.40 | 2.36 | 639 636 631 |
| 415.4 | 2.45 | 2.43 | 2.39 | 650 647 642 |
| 420.4 | 2.47 | 2.44 | 2.41 | 661 657 653 |
| 425.4 | 2.49 | 2.46 | 2.43 | 671 667 664 |
| 430.4 | 2.51 | 2.48 | 2.45 | 682 677 674 |
| 435.4 | 2.53 | 2.49 | 2.47 | 692 687 684 |
| 440.4 | 2.54 | 2.50 | 2.49 | 702 697 695 |

Where some of the whole tensor's principal values are negative and others positive the crystal is hyperbolic, and guides light on cones. These are the ranges over which the number of negative values stays the same, leaving out those narrower than 3 cm⁻¹:

| From (cm⁻¹) | To (cm⁻¹) | Signs |
| --- | --- | --- |
| 154 | 158 | one principal value negative |
| 223 | 226 | one principal value negative |
| 240 | 243 | one principal value negative |
| 257 | 262 | one principal value negative |
| 329 | 332 | one principal value negative |

A flat face binds a surface polariton near where ε rises through −1, and a small sphere resonates where it rises through −2. Taking each axis as if it were isotropic, and leaving out crossings that lie within 1 cm⁻¹ of a mode with strength along that axis:

| Axis | ε = −1 (cm⁻¹) | ε = −2 (cm⁻¹) |
| --- | --- | --- |
| x | 116, 148, 165, 260, 327 | 148, 165, 259, 327 |
| y | 129, 140, 145, 156, 205, 241, 280 | 129, 144, 156, 205, 241 |
| z | 117, 119, 145, 226, 229, 325 | 117, 135, 144, 225, 229, 324 |

With a break of under 0.5 cm⁻¹ taken as none, the widest band in which ε is under −1 is 256.5–260.2 cm⁻¹ along x, 276.0–279.8 cm⁻¹ along y and 318.7–321.7 cm⁻¹ along z. Such a band can end within 1 cm⁻¹ of a mode, and so at a crossing that the table leaves out.

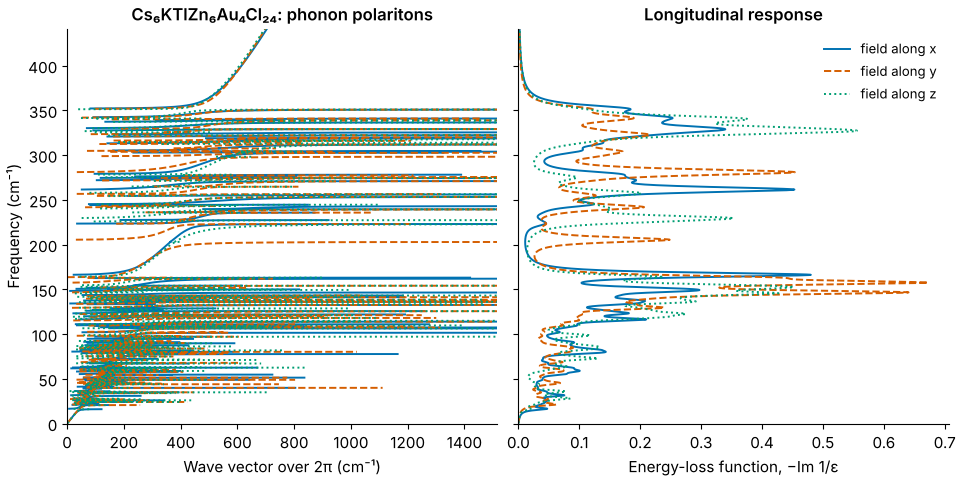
Left: the dispersion of light in polymorph F1 of Cs6KTlZn6Au4Cl24, without damping, for a field along each Cartesian axis. No wave travels where a curve is missing. Right: the energy-loss function with the assumed widths, which peaks at the longitudinal frequencies.

The widest ranges over which it is hyperbolic without a break, on a grid with steps of 0.07 cm⁻¹, are 254–262, 141–148 and 319–326 cm⁻¹.
